# Charges and bonding: Y2Ti3Pb3H30, polymorph S15

The nominal charges in Y2Ti3Pb3H30 are Y +3, Ti +4, Pb +4 and H -1.

It is one ordered structure, in space group P1.

Bader's analysis divides space at the surfaces across which the electron density has no gradient, so that each nucleus has a basin. The basins were found in the density of all electrons, rebuilt from the projector-augmented waves, with the weights of Yu and Trinkle in critic2. The smooth valence density was then added up in them, since a grid can't resolve the cusps at the nuclei.

The cell has 38 atoms, and these vectors in Å, which fix the axes x, y and z and all fractional coordinates: a₁ = (3.2922, -0.0136, 0.0090); a₂ = (0.0149, 3.3683, -0.0090); a₃ = (0.2984, 1.5594, 40.1826). The density is that of r²SCAN+rVV10 in VASP at 600 eV, on a 10×10×1 mesh of k-points, and is tabulated on a grid of 60×60×720 points.

```
       N       E                     dE             d eps       ncg     rms          rms(c)
DAV:   1    -0.408776182888E+03   -0.40878E+03   -0.10019E+02 19288   0.456E+01    0.178E+01
DAV:   2    -0.229480910731E+04   -0.18860E+04   -0.11385E+04 19008   0.170E+02    0.169E+02
DAV:   3    -0.525869466701E+03    0.17689E+04   -0.93844E+02 20872   0.252E+02    0.800E+01
DAV:   4    -0.363351653847E+03    0.16252E+03   -0.73534E+02 19480   0.190E+02    0.294E+01
DAV:   5    -0.338416585569E+03    0.24935E+02   -0.53864E+02 19352   0.957E+01    0.223E+01
DAV:   6    -0.358150783018E+03   -0.19734E+02   -0.28413E+02 19320   0.711E+01    0.991E+00
DAV:   7    -0.361953442206E+03   -0.38027E+01   -0.57586E+01 18760   0.307E+01    0.594E+00
DAV:   8    -0.362445494589E+03   -0.49205E+00   -0.50072E+00 19208   0.956E+00    0.475E+00
DAV:   9    -0.362316315042E+03    0.12918E+00   -0.53494E-01 18816   0.410E+00    0.422E+00
DAV:  10    -0.362187510354E+03    0.12880E+00   -0.15149E-01 18632   0.237E+00    0.367E+00
DAV:  11    -0.361943948121E+03    0.24356E+00   -0.29203E-01 16600   0.362E+00    0.263E+00
DAV:  12    -0.361873416429E+03    0.70532E-01   -0.29178E-01 17032   0.434E+00    0.175E+00
DAV:  13    -0.361863645759E+03    0.97707E-02   -0.91504E-02 18088   0.204E+00    0.156E+00
DAV:  14    -0.361826196265E+03    0.37449E-01   -0.42600E-02 18000   0.135E+00    0.125E+00
DAV:  15    -0.361770902973E+03    0.55293E-01   -0.59007E-02 16328   0.163E+00    0.798E-01
DAV:  16    -0.361725733257E+03    0.45170E-01   -0.27849E-02 16896   0.144E+00    0.687E-01
DAV:  17    -0.361676532615E+03    0.49201E-01   -0.17172E-02 18176   0.991E-01    0.488E-01
DAV:  18    -0.361656161565E+03    0.20371E-01   -0.80609E-03 16904   0.488E-01    0.394E-01
DAV:  19    -0.361624326492E+03    0.31835E-01   -0.10311E-02 18872   0.625E-01    0.272E-01
DAV:  20    -0.361608260636E+03    0.16066E-01   -0.92909E-03 17640   0.641E-01    0.264E-01
DAV:  21    -0.361599935752E+03    0.83249E-02   -0.41471E-03 18584   0.339E-01    0.211E-01
DAV:  22    -0.361589423737E+03    0.10512E-01   -0.34686E-03 15896   0.329E-01    0.159E-01
DAV:  23    -0.361583384744E+03    0.60390E-02   -0.34317E-03 17208   0.302E-01    0.107E-01
DAV:  24    -0.361581435500E+03    0.19492E-02   -0.24807E-03 16960   0.217E-01    0.739E-02
DAV:  25    -0.361581057685E+03    0.37782E-03   -0.15039E-03 15304   0.112E-01    0.631E-02
DAV:  26    -0.361580817260E+03    0.24043E-03   -0.23138E-04 12960   0.666E-02    0.564E-02
DAV:  27    -0.361579965637E+03    0.85162E-03   -0.26233E-04 14600   0.126E-01    0.366E-02
DAV:  28    -0.361579390885E+03    0.57475E-03   -0.44728E-04 16112   0.169E-01    0.123E-02
DAV:  29    -0.361579350519E+03    0.40366E-04   -0.40442E-04 14176   0.815E-02    0.754E-03
DAV:  30    -0.361579359356E+03   -0.88375E-05   -0.19361E-04 11096   0.459E-02    0.688E-03
DAV:  31    -0.361579356387E+03    0.29692E-05   -0.18798E-05 10336   0.312E-02
   1 F= -.36157936E+03 E0= -.36156431E+03  d E =-.300961E-01
```

This is critic2's table, with the atoms in order of atomic number. Volumes are in bohr³, each of 0.14818 Å³. The last column has the valence electrons in each basin, and the columns cp, ncp and mult, which label the sites, aren't used. Nor are Pop and Lap, the sums of the whole density and its Laplacian, which the cusps spoil.

```
* Integrated atomic properties
# Integrable properties 1 to 4
# Id   cp   ncp   Name  Z   mult     Volume            Pop             Lap          electrons
  1    1    1      H    1   --   7.95726267E+01  9.98758436E-01 -2.07966702E-03  9.98860323E-01
  2    2    2      H    1   --   8.59510887E+01  1.01343001E+00 -9.36085173E-05  1.01352201E+00
  3    3    3      H    1   --   8.04434652E+01  1.00222515E+00  1.70293236E-03  1.00232459E+00
  4    4    4      H    1   --   7.83156196E+01  1.00113528E+00  6.15926274E-03  1.00111884E+00
  5    5    5      H    1   --   8.86724849E+01  1.01800885E+00 -7.59171421E-04  1.01802445E+00
  6    6    6      H    1   --   8.47242779E+01  9.82101571E-01 -7.85834161E-05  9.81989711E-01
  7    7    7      H    1   --   4.56270196E+01  1.78595725E+00  1.60631600E-02  1.78595765E+00
  8    8    8      H    1   --   4.08360797E+01  1.73151771E+00  6.80883028E-03  1.73150758E+00
  9    9    9      H    1   --   4.21901812E+01  1.57867651E+00 -4.42814536E-02  1.57866500E+00
  10   10   10     H    1   --   4.57406537E+01  1.65892143E+00 -5.21113764E-02  1.65891716E+00
  11   11   11     H    1   --   4.55328707E+01  1.65736762E+00 -1.14793376E-01  1.65735788E+00
  12   12   12     H    1   --   4.78761229E+01  1.60407782E+00 -3.04307408E-02  1.60406676E+00
  13   13   13     H    1   --   4.02045113E+01  1.71931630E+00 -3.14127134E-02  1.71931430E+00
  14   14   14     H    1   --   4.04052578E+01  1.71436838E+00  2.11109351E-02  1.71437076E+00
  15   15   15     H    1   --   3.94608785E+01  1.64930459E+00  3.31089991E-03  1.64929507E+00
  16   16   16     H    1   --   3.91524290E+01  1.64989576E+00  6.78539953E-03  1.64988801E+00
  17   17   17     H    1   --   7.82282408E+01  1.00361329E+00  1.03755570E-02  1.00365580E+00
  18   18   18     H    1   --   8.18799549E+01  9.97911156E-01  8.01722388E-04  9.98018235E-01
  19   19   19     H    1   --   8.76049870E+01  1.00381583E+00  1.39119980E-03  1.00377765E+00
  20   20   20     H    1   --   8.66261332E+01  9.96321881E-01  7.84465084E-04  9.96183459E-01
  21   21   21     H    1   --   4.90081221E+01  1.01400317E+00  6.77315129E-04  1.01400732E+00
  22   22   22     H    1   --   8.75924347E+01  1.00494195E+00 -1.31383869E-03  1.00495155E+00
  23   23   23     H    1   --   8.21798593E+01  9.86398561E-01 -6.64762622E-04  9.86394609E-01
  24   24   24     H    1   --   8.06052775E+01  1.01033851E+00  1.65452557E-01  1.01033837E+00
  25   25   25     H    1   --   6.57833187E+01  1.59913081E+00 -2.43116734E-02  1.59913935E+00
  26   26   26     H    1   --   4.38848585E+01  1.61198371E+00 -1.03260026E-02  1.61190653E+00
  27   27   27     H    1   --   4.58468961E+01  1.01409339E+00  1.54504362E-03  1.01409932E+00
  28   28   28     H    1   --   8.00663563E+01  1.00096503E+00 -2.02871017E-03  1.00090173E+00
  29   29   29     H    1   --   7.95491178E+01  1.00746265E+00 -1.43791939E-02  1.00750807E+00
  30   30   30     H    1   --   7.71777269E+01  9.96696888E-01  1.62481655E-02  9.96615650E-01
  31   31   31     Ti   22  --   7.75161989E+01  2.04129012E+01  1.05984638E-02  1.05965598E+01
  32   32   32     Ti   22  --   6.66729996E+01  1.98205891E+01  5.24713407E-02  1.05070507E+01
  33   33   33     Ti   22  --   7.03227922E+01  2.01395253E+01 -5.39285493E-03  1.05715179E+01
  34   34   34     Y    39  --   9.30380972E+01  3.63405145E+01  1.38403486E-01  9.15623880E+00
  35   35   35     Y    39  --   8.81744528E+01  3.59446561E+01  7.15506179E-02  9.17888807E+00
  36   36   36     Pb   82  --   2.03559827E+02  7.59539471E+01 -1.16326033E-02  1.60124563E+01
  37   37   37     Pb   82  --   2.54458784E+02  8.04785484E+01 -1.81573258E-01  1.59979144E+01
  38   38   38     Pb   82  --   2.02834720E+02  7.97483471E+01 -4.57776570E-03  1.59666966E+01
------------------------------------------------------------------------------------------------
  Sum                            3.00731672E+03  4.06851768E+02  5.77146317E-12  1.36000000E+02
```

critic2 took 6.7 s, reading the grids included, with 16 threads (Intel(R) Xeon(R) Processor).

The basins hold 136.000 of the cell's 136 valence electrons, and fill 445.64 of its 445.64 Å³. An atom's charge is the valence count that the calculation gives it, less the electrons N in its basin. Its radius is that of a sphere of the basin's volume.

| Site | Atoms | Fractional position | Valence | N | Charge (e) | Volume (Å³) | Radius (Å) |
| --- | --- | --- | --- | --- | --- | --- | --- |
| Y1 | 1 | 0.368 0.118 0.833 | 11 | 9.156 | +1.844 | 13.79 | 1.49 |
| Y2 | 1 | 0.860 0.586 0.907 | 11 | 9.179 | +1.821 | 13.07 | 1.46 |
| Ti1 | 1 | 0.379 0.017 0.066 | 12 | 10.597 | +1.403 | 11.49 | 1.40 |
| Ti2 | 1 | 0.358 0.061 0.966 | 12 | 10.507 | +1.493 | 9.88 | 1.33 |
| Ti3 | 1 | 0.867 0.539 0.016 | 12 | 10.572 | +1.428 | 10.42 | 1.35 |
| H1 | 1 | 0.319 0.896 0.455 | 1 | 0.999 | +0.001 | 11.79 | 1.41 |
| H2 | 1 | 0.278 0.862 0.562 | 1 | 1.014 | -0.014 | 12.74 | 1.45 |
| H3 | 1 | 0.801 0.387 0.494 | 1 | 1.002 | -0.002 | 11.92 | 1.42 |
| H4 | 1 | 0.432 0.811 0.440 | 1 | 1.001 | -0.001 | 11.61 | 1.40 |
| H5 | 1 | 0.872 0.244 0.619 | 1 | 1.018 | -0.018 | 13.14 | 1.46 |
| H6 | 1 | 0.759 0.351 0.606 | 1 | 0.982 | +0.018 | 12.55 | 1.44 |
| H7 | 1 | 0.369 0.527 0.044 | 1 | 1.786 | -0.786 | 6.76 | 1.17 |
| H8 | 1 | 0.368 0.550 0.991 | 1 | 1.732 | -0.732 | 6.05 | 1.13 |
| H9 | 1 | 0.361 0.084 0.913 | 1 | 1.579 | -0.579 | 6.25 | 1.14 |
| H10 | 1 | 0.864 0.102 0.872 | 1 | 1.659 | -0.659 | 6.78 | 1.17 |
| H11 | 1 | 0.364 0.602 0.870 | 1 | 1.657 | -0.657 | 6.75 | 1.17 |
| H12 | 1 | 0.870 0.619 0.833 | 1 | 1.604 | -0.604 | 7.09 | 1.19 |
| H13 | 1 | 0.858 0.050 0.991 | 1 | 1.719 | -0.719 | 5.96 | 1.12 |
| H14 | 1 | 0.875 0.028 0.041 | 1 | 1.714 | -0.714 | 5.99 | 1.13 |
| H15 | 1 | 0.357 0.571 0.943 | 1 | 1.649 | -0.649 | 5.85 | 1.12 |
| H16 | 1 | 0.859 0.071 0.943 | 1 | 1.650 | -0.650 | 5.80 | 1.11 |
| H17 | 1 | 0.939 0.332 0.403 | 1 | 1.004 | -0.004 | 11.59 | 1.40 |
| H18 | 1 | 0.909 0.282 0.508 | 1 | 0.998 | +0.002 | 12.13 | 1.43 |
| H19 | 1 | 0.360 0.728 0.664 | 1 | 1.004 | -0.004 | 12.98 | 1.46 |
| H20 | 1 | 0.251 0.816 0.678 | 1 | 0.996 | +0.004 | 12.84 | 1.45 |
| H21 | 1 | 0.256 0.641 0.786 | 1 | 1.014 | -0.014 | 7.26 | 1.20 |
| H22 | 1 | 0.756 0.288 0.720 | 1 | 1.005 | -0.005 | 12.98 | 1.46 |
| H23 | 1 | 0.395 0.767 0.549 | 1 | 0.986 | +0.014 | 12.18 | 1.43 |
| H24 | 1 | 0.443 0.867 0.336 | 1 | 1.010 | -0.010 | 11.94 | 1.42 |
| H25 | 1 | 0.872 0.133 0.799 | 1 | 1.599 | -0.599 | 9.75 | 1.33 |
| H26 | 1 | 0.873 0.008 0.088 | 1 | 1.612 | -0.612 | 6.50 | 1.16 |
| H27 | 1 | 0.489 0.643 0.786 | 1 | 1.014 | -0.014 | 6.79 | 1.17 |
| H28 | 1 | 0.821 0.216 0.737 | 1 | 1.001 | -0.001 | 11.86 | 1.41 |
| H29 | 1 | 0.359 0.922 0.353 | 1 | 1.008 | -0.008 | 11.79 | 1.41 |
| H30 | 1 | 0.839 0.418 0.388 | 1 | 0.997 | +0.003 | 11.44 | 1.40 |
| Pb1 | 1 | 0.024 0.491 0.127 | 16 | 16.012 | -0.012 | 30.16 | 1.93 |
| Pb2 | 1 | 0.952 0.431 0.263 | 16 | 15.998 | +0.002 | 37.71 | 2.08 |
| Pb3 | 1 | 0.464 0.958 0.202 | 16 | 15.967 | +0.033 | 30.06 | 1.93 |

For an error bar the charges were found again in r²SCAN with lighter settings: 500 eV, a 7×7×1 mesh, a grid of 48×48×576 points and no rVV10.

```
* Integrated atomic properties
# Integrable properties 1 to 4
# Id   cp   ncp   Name  Z   mult     Volume            Pop             Lap          electrons
  1    1    1      H    1   --   8.10000763E+01  1.02087811E+00 -5.94298834E-03  1.02160584E+00
  2    2    2      H    1   --   8.41432253E+01  9.84323289E-01 -2.30598035E-03  9.84162756E-01
  3    3    3      H    1   --   8.12786458E+01  1.01588256E+00 -1.79223740E-03  1.01593469E+00
  4    4    4      H    1   --   7.70378540E+01  9.79095389E-01  3.35575397E-02  9.79275287E-01
  5    5    5      H    1   --   8.56450719E+01  9.73779194E-01 -1.03858919E-02  9.73548558E-01
  6    6    6      H    1   --   8.76832458E+01  1.02620449E+00  2.26222715E-03  1.02645680E+00
  7    7    7      H    1   --   4.56768459E+01  1.78843474E+00  3.76297693E-02  1.78836024E+00
  8    8    8      H    1   --   4.08392817E+01  1.73235512E+00 -7.23862889E-03  1.73230639E+00
  9    9    9      H    1   --   4.23728809E+01  1.58406196E+00  1.34285167E-01  1.58404498E+00
  10   10   10     H    1   --   4.57731021E+01  1.66001270E+00 -2.63295535E-01  1.66000402E+00
  11   11   11     H    1   --   4.55972189E+01  1.65918783E+00 -1.41087893E-01  1.65918063E+00
  12   12   12     H    1   --   4.79015983E+01  1.60557003E+00  3.45786277E-02  1.60558203E+00
  13   13   13     H    1   --   4.02153983E+01  1.72045877E+00  9.61943073E-02  1.72040505E+00
  14   14   14     H    1   --   4.04513542E+01  1.71612948E+00  1.61648667E-01  1.71607314E+00
  15   15   15     H    1   --   3.94838237E+01  1.65075323E+00 -9.09017610E-02  1.65074244E+00
  16   16   16     H    1   --   3.91976163E+01  1.65142117E+00  1.10938378E-01  1.65140502E+00
  17   17   17     H    1   --   7.89988540E+01  1.01657494E+00 -1.81643295E-03  1.01654590E+00
  18   18   18     H    1   --   8.09621402E+01  9.84075104E-01  4.62358890E-04  9.84189713E-01
  19   19   19     H    1   --   8.78311173E+01  1.00730767E+00  9.71137370E-03  1.00746457E+00
  20   20   20     H    1   --   8.62912764E+01  9.92719304E-01 -1.07883201E-02  9.92611939E-01
  21   21   21     H    1   --   4.90320204E+01  1.01420742E+00 -3.61906592E-03  1.01421739E+00
  22   22   22     H    1   --   8.62993894E+01  9.85017424E-01  1.15424217E-02  9.85000456E-01
  23   23   23     H    1   --   8.41241178E+01  1.01571149E+00  4.02121759E-03  1.01583042E+00
  24   24   24     H    1   --   8.00297952E+01  9.96874225E-01  3.32857931E-01  9.96786539E-01
  25   25   25     H    1   --   6.55931082E+01  1.59637557E+00 -1.48381437E-02  1.59641853E+00
  26   26   26     H    1   --   4.39798850E+01  1.61402136E+00  1.86199894E-01  1.61389283E+00
  27   27   27     H    1   --   4.59204727E+01  1.01657692E+00  4.42983164E-02  1.01659264E+00
  28   28   28     H    1   --   8.15085130E+01  1.02060572E+00 -7.24492672E-04  1.02062659E+00
  29   29   29     H    1   --   8.04434250E+01  1.02094146E+00  2.89116789E-02  1.02120719E+00
  30   30   30     H    1   --   7.63656096E+01  9.83693965E-01 -3.60959751E-02  9.83652623E-01
  31   31   31     Ti   22  --   7.77888797E+01  2.21031951E+01 -9.66584904E-02  1.06020113E+01
  32   32   32     Ti   22  --   6.65381537E+01  2.01287565E+01 -3.46646520E-01  1.05040823E+01
  33   33   33     Ti   22  --   7.02484578E+01  2.02614002E+01 -2.21924752E-01  1.05662842E+01
  34   34   34     Y    39  --   9.28878673E+01  3.55229514E+01 -3.23307987E-02  9.14880651E+00
  35   35   35     Y    39  --   8.80599703E+01  3.73113947E+01  4.12648925E-01  9.17487512E+00
  36   36   36     Pb   82  --   2.02960574E+02  7.69918706E+01  3.36204202E-02  1.60024284E+01
  37   37   37     Pb   82  --   2.53902345E+02  7.54755267E+01 -3.17668916E-01  1.59946758E+01
  38   38   38     Pb   82  --   2.03253511E+02  9.05731210E+01 -6.93063976E-02  1.59727115E+01
------------------------------------------------------------------------------------------------
  Sum                            3.00731672E+03  4.16401467E+02  3.99064115E-12  1.36000000E+02
```

critic2 took 4.8 s, reading the grids included, with 16 threads (AMD EPYC).

The error bar is the size of the change in each element's mean. It covers the settings, but neither the functional nor the choice of how to divide space.

| Element | First run (e) | Lighter settings (e) | ± |
| --- | --- | --- | --- |
| Y | +1.832 | +1.838 | 0.006 |
| Ti | +1.442 | +1.443 | 0.001 |
| H | -0.267 | -0.268 | 0.001 |
| Pb | +0.008 | +0.010 | 0.002 |

Hirshfeld's rule divides space otherwise. It shares the density at each point among the atoms in proportion to their free, neutral densities, and usually gives smaller charges. Here it was applied to the smooth valence density of the first run.

```
* Integrated atomic properties
# Integrable properties 1 to 4
# Id   cp   ncp   Name  Z   mult     Volume            Pop             Lap          electrons
  1    1    1      H    1   --   7.93938289E+01  1.00048315E+00 -2.20947853E-03  1.00057853E+00
  2    2    2      H    1   --   8.47191453E+01  1.00046640E+00 -2.45075480E-03  1.00050088E+00
  3    3    3      H    1   --   8.06020980E+01  9.99532008E-01  2.33014731E-03  9.99616236E-01
  4    4    4      H    1   --   7.85047860E+01  9.99077022E-01  1.17627038E-03  9.99068305E-01
  5    5    5      H    1   --   8.71114509E+01  1.00076527E+00 -1.59413544E-03  1.00070245E+00
  6    6    6      H    1   --   8.61598217E+01  9.99472870E-01  1.88776074E-03  9.99443150E-01
  7    7    7      H    1   --   2.29257790E+01  1.12643011E+00  1.75942126E-01  1.12425828E+00
  8    8    8      H    1   --   2.17650456E+01  1.11893092E+00  1.95800683E-01  1.11676086E+00
  9    9    9      H    1   --   2.49225274E+01  1.08751132E+00 -8.64407857E-02  1.08478736E+00
  10   10   10     H    1   --   2.62327525E+01  1.13694144E+00 -1.41783130E-01  1.13326501E+00
  11   11   11     H    1   --   2.62422287E+01  1.13583787E+00 -1.35124308E-01  1.13215595E+00
  12   12   12     H    1   --   2.84426557E+01  1.11807767E+00 -1.70933219E-01  1.11549343E+00
  13   13   13     H    1   --   2.16669053E+01  1.11850302E+00  1.99797964E-01  1.11634400E+00
  14   14   14     H    1   --   2.20278177E+01  1.12251672E+00  2.05688763E-01  1.12036971E+00
  15   15   15     H    1   --   2.26430359E+01  1.12044470E+00  7.18241054E-02  1.11732044E+00
  16   16   16     H    1   --   2.24501935E+01  1.12228146E+00  8.69199361E-02  1.11917601E+00
  17   17   17     H    1   --   7.79151978E+01  1.00117926E+00 -1.80666605E-03  1.00119706E+00
  18   18   18     H    1   --   8.17312327E+01  1.00097588E+00 -1.34929934E-03  1.00109650E+00
  19   19   19     H    1   --   8.72469072E+01  9.99476068E-01  5.39188845E-04  9.99408391E-01
  20   20   20     H    1   --   8.69063681E+01  1.00038543E+00 -1.61530000E-03  1.00028122E+00
  21   21   21     H    1   --   4.61257125E+01  9.77996631E-01 -1.63019713E-02  9.77299164E-01
  22   22   22     H    1   --   8.56056051E+01  9.99832461E-01 -5.31493617E-03  9.99813347E-01
  23   23   23     H    1   --   8.34084934E+01  9.98992209E-01  1.27487039E-03  9.99046812E-01
  24   24   24     H    1   --   8.12941122E+01  1.01811806E+00 -1.13848052E-02  1.01807206E+00
  25   25   25     H    1   --   3.87534052E+01  1.16099473E+00 -2.14437004E-01  1.15856190E+00
  26   26   26     H    1   --   2.63466441E+01  1.14226539E+00  1.52212292E-01  1.13798830E+00
  27   27   27     H    1   --   4.51859891E+01  9.78283877E-01 -1.48674735E-02  9.77586981E-01
  28   28   28     H    1   --   7.82377020E+01  1.00369793E+00 -1.32729160E-02  1.00365052E+00
  29   29   29     H    1   --   8.01519161E+01  1.00321215E+00 -1.81771567E-03  1.00320428E+00
  30   30   30     H    1   --   7.79199997E+01  9.99486861E-01  1.85158980E-03  9.99432705E-01
  31   31   31     Ti   22  --   1.23686477E+02  2.16420585E+01 -4.55075993E-02  1.18222495E+01
  32   32   32     Ti   22  --   1.06453281E+02  2.10790692E+01 -5.12954645E-01  1.17680063E+01
  33   33   33     Ti   22  --   1.08813659E+02  2.13530911E+01 -3.58620007E-01  1.17890348E+01
  34   34   34     Y    39  --   1.64386829E+02  3.78083441E+01  5.66673164E-01  1.06337324E+01
  35   35   35     Y    39  --   1.39384610E+02  3.74094330E+01  4.04343693E-01  1.06564039E+01
  36   36   36     Pb   82  --   1.95656456E+02  7.58358537E+01 -3.48157302E-01  1.59045070E+01
  37   37   37     Pb   82  --   2.51527118E+02  8.04621593E+01  7.76536829E-03  1.59816038E+01
  38   38   38     Pb   82  --   2.04768936E+02  7.97695904E+01  1.19155316E-02  1.59879828E+01
------------------------------------------------------------------------------------------------
  Sum                            3.00731672E+03  4.06851768E+02  1.25473036E-10  1.36000000E+02
```

critic2 took 23.7 s, reading the grids included, with 16 threads (Intel(R) Xeon(R) Processor).

| Element | Valence | Mean N | Hirshfeld charge (e) | Bader charge (e) |
| --- | --- | --- | --- | --- |
| Y | 11 | 10.645 | +0.355 | +1.832 |
| Ti | 12 | 11.793 | +0.207 | +1.442 |
| H | 1 | 1.049 | -0.049 | -0.267 |
| Pb | 16 | 15.958 | +0.042 | +0.008 |

The nominal charges are oxidation states that were assumed with the composition, and not calculated, so they need not be this structure's. Against them the mean Bader charges are Y +1.83 for +3 (61%), Ti +1.44 for +4 (36%), H -0.27 for -1 (27%) and Pb +0.01 for +4 (0%).

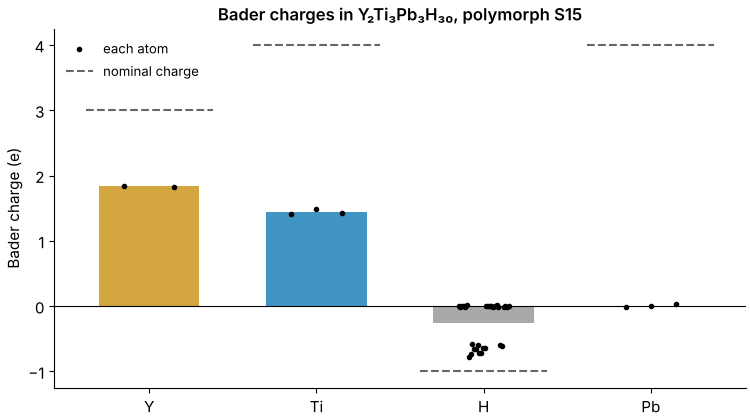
The Bader charge of each atom (dots) and each element's mean (bars), with the assumed nominal charges (dashed).

Neighbours are pairs with no third atom in the sphere that they span, and within 1.2 times either atom's nearest distance, with each distance scaled by the two covalent radii. A contact with under a fifth of the density of the densest one between the same elements is left out, as is one whose line dips twice. Along each pair's straight line the density of all electrons was interpolated, and its least value found. That lies close to the bond critical point of an unbent bond. It is low where closed shells touch, and higher where electrons are shared. Its place divides the distance into two radii.

| Pair | Distance (Å) | In the cell | Least density (e/Å³) | First radius (Å) | Second radius (Å) |
| --- | --- | --- | --- | --- | --- |
| H17–H30 | 0.743 | 1 | 1.849 | 0.37 | 0.37 |
| H1–H4 | 0.744 | 1 | 1.847 | 0.37 | 0.37 |
| H2–H23 | 0.744 | 1 | 1.847 | 0.37 | 0.37 |
| H5–H6 | 0.744 | 1 | 1.847 | 0.37 | 0.37 |
| H18–H3 | 0.744 | 1 | 1.847 | 0.37 | 0.37 |
| H19–H20 | 0.744 | 1 | 1.846 | 0.37 | 0.37 |
| H22–H28 | 0.746 | 1 | 1.836 | 0.37 | 0.37 |
| H24–H29 | 0.746 | 1 | 1.834 | 0.37 | 0.37 |
| H21–H27 | 0.767 | 1 | 1.743 | 0.38 | 0.38 |
| Ti1–H26 | 1.859 | 1 | 0.415 | 1.12 | 0.74 |
| Ti1–H26 | 1.881 | 1 | 0.385 | 1.11 | 0.77 |
| Ti2–H16 | 1.894 | 1 | 0.366 | 1.12 | 0.78 |
| Ti2–H16 | 1.900 | 1 | 0.364 | 1.12 | 0.78 |
| Ti1–H7 | 1.907 | 2 | 0.362 | 1.13 | 0.78 |
| Ti1–H14 | 1.917 | 1 | 0.351 | 1.11 | 0.81 |
| Ti3–H8 | 1.918 | 1 | 0.346 | 1.11 | 0.81 |
| Ti2–H13 | 1.921 | 1 | 0.348 | 1.11 | 0.81 |
| Ti2–H15 | 1.922 | 1 | 0.345 | 1.11 | 0.81 |
| Ti2–H15 | 1.923 | 1 | 0.344 | 1.12 | 0.81 |
| Ti3–H8 | 1.929 | 1 | 0.346 | 1.12 | 0.81 |
| Ti2–H13 | 1.938 | 1 | 0.339 | 1.12 | 0.81 |
| Ti3–H14 | 1.953 | 1 | 0.329 | 1.13 | 0.82 |
| Ti3–H14 | 1.954 | 1 | 0.329 | 1.13 | 0.82 |
| Ti3–H13 | 1.956 | 2 | 0.327 | 1.13 | 0.82 |
| Ti1–H14 | 1.960 | 1 | 0.325 | 1.14 | 0.82 |
| Ti2–H8 | 1.963 | 2 | 0.322 | 1.14 | 0.82 |
| Ti3–H7 | 1.975 | 1 | 0.309 | 1.15 | 0.83 |
| Ti3–H7 | 2.005 | 1 | 0.296 | 1.16 | 0.84 |
| Ti2–H9 | 2.136 | 1 | 0.226 | 1.20 | 0.94 |
| H26–Pb1 | 2.360 | 2 | 0.236 | 0.92 | 1.44 |
| Y1–H25 | 2.136 | 1 | 0.333 | 1.28 | 0.85 |
| Y1–H25 | 2.138 | 1 | 0.331 | 1.28 | 0.86 |
| Y2–H10 | 2.190 | 1 | 0.268 | 1.29 | 0.90 |
| Y2–H10 | 2.191 | 1 | 0.267 | 1.29 | 0.90 |
| Y2–H11 | 2.202 | 1 | 0.263 | 1.30 | 0.90 |
| Y2–H15 | 2.202 | 1 | 0.260 | 1.30 | 0.90 |
| Y2–H11 | 2.203 | 1 | 0.262 | 1.30 | 0.90 |
| Y2–H15 | 2.211 | 1 | 0.255 | 1.30 | 0.91 |
| Y2–H16 | 2.225 | 2 | 0.245 | 1.31 | 0.91 |
| Y1–H11 | 2.259 | 1 | 0.224 | 1.33 | 0.93 |
| Y1–H11 | 2.261 | 1 | 0.223 | 1.33 | 0.93 |
| Y1–H10 | 2.272 | 1 | 0.228 | 1.34 | 0.93 |
| Y1–H10 | 2.277 | 1 | 0.226 | 1.34 | 0.93 |
| Y1–H12 | 2.349 | 1 | 0.199 | 1.36 | 0.99 |
| Y1–H12 | 2.352 | 1 | 0.198 | 1.36 | 0.99 |
| Y1–H12 | 2.357 | 1 | 0.196 | 1.37 | 0.99 |
| Y1–H12 | 2.362 | 1 | 0.194 | 1.37 | 0.99 |
| Y2–H9 | 2.363 | 1 | 0.189 | 1.37 | 0.99 |
| Y2–H9 | 2.364 | 1 | 0.189 | 1.37 | 0.99 |
| Y2–H9 | 2.374 | 1 | 0.185 | 1.38 | 1.00 |
| Y2–H9 | 2.376 | 1 | 0.184 | 1.38 | 1.00 |
| Y1–H27 | 2.540 | 1 | 0.114 | 1.42 | 1.12 |
| Y1–H21 | 2.546 | 1 | 0.114 | 1.43 | 1.12 |
| Y1–H21 | 2.555 | 1 | 0.110 | 1.43 | 1.12 |
| Y1–H27 | 2.562 | 1 | 0.110 | 1.43 | 1.13 |
| Pb1–Pb1 | 3.292 | 1 | 0.168 | 1.65 | 1.65 |
| Pb2–Pb2 | 3.292 | 1 | 0.167 | 1.65 | 1.65 |
| Pb3–Pb3 | 3.292 | 1 | 0.161 | 1.65 | 1.65 |
| Pb2–Pb2 | 3.368 | 1 | 0.151 | 1.68 | 1.68 |
| Pb3–Pb3 | 3.368 | 1 | 0.146 | 1.68 | 1.68 |
| Pb2–Pb3 | 3.409 | 1 | 0.142 | 1.70 | 1.70 |
| Pb2–Pb3 | 3.410 | 1 | 0.142 | 1.71 | 1.71 |
| Pb2–Pb3 | 3.422 | 1 | 0.140 | 1.71 | 1.71 |
| Pb2–Pb3 | 3.424 | 1 | 0.140 | 1.71 | 1.71 |
| Pb1–Pb3 | 3.731 | 1 | 0.081 | 1.87 | 1.87 |
| Pb1–Pb3 | 3.735 | 1 | 0.081 | 1.87 | 1.87 |
| Pb1–Pb3 | 3.877 | 1 | 0.071 | 1.98 | 1.90 |
| Pb1–Pb3 | 3.881 | 1 | 0.071 | 1.98 | 1.90 |

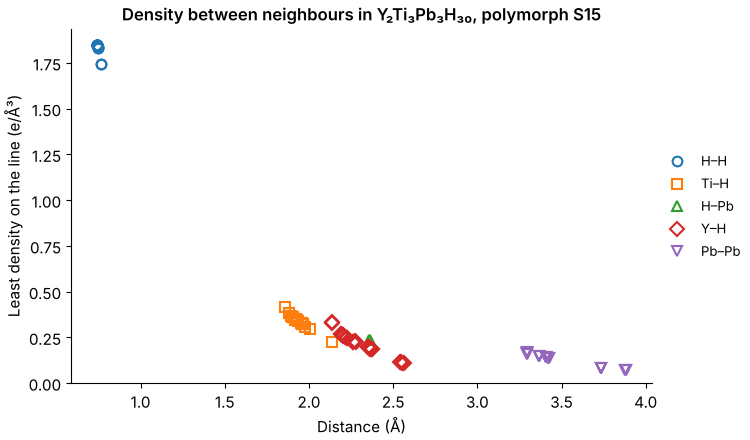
The least electron density on the straight line between each pair of neighbours, against their distance.

This is the density in e/Å³ along the densest contact of each pair of elements, against the share of the way from the first atom to the second.

| Share | H–H, 0.74 Å | Ti–H, 1.86 Å | H–Pb, 2.36 Å | Y–H, 2.14 Å | Pb–Pb, 3.29 Å |
| --- | --- | --- | --- | --- | --- |
| 0.15 | 2.39 | 15.7 | 0.778 | 33.6 | 14.4 |
| 0.20 | 2.22 | 9.84 | 0.527 | 8.72 | 5.05 |
| 0.25 | 2.1 | 7.11 | 0.375 | 4.5 | 1.83 |
| 0.30 | 2 | 4.45 | 0.289 | 2.98 | 0.79 |
| 0.35 | 1.93 | 2.58 | 0.246 | 1.9 | 0.413 |
| 0.40 | 1.88 | 1.47 | 0.237 | 1.16 | 0.256 |
| 0.45 | 1.86 | 0.865 | 0.27 | 0.707 | 0.188 |
| 0.50 | 1.85 | 0.569 | 0.36 | 0.468 | 0.168 |
| 0.55 | 1.86 | 0.445 | 0.548 | 0.36 | 0.184 |
| 0.60 | 1.88 | 0.415 | 0.937 | 0.333 | 0.249 |
| 0.65 | 1.93 | 0.442 | 1.78 | 0.357 | 0.404 |
| 0.70 | 2 | 0.514 | 3.67 | 0.423 | 0.779 |
| 0.75 | 2.09 | 0.637 | 7.9 | 0.536 | 1.82 |
| 0.80 | 2.22 | 0.821 | 16.5 | 0.715 | 5.05 |
| 0.85 | 2.38 | 1.08 | 38.3 | 0.979 | 14.4 |

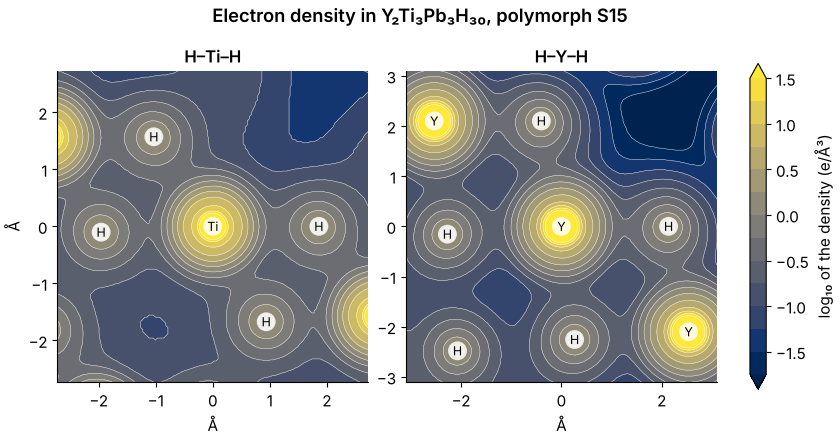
The density of all electrons in planes through H–Ti–H and H–Y–H, with contours a quarter of a decade apart. Atoms within 0.35 Å of a plane are labelled.

The electron localisation function, ELF, is near 1 where electrons pair, 0.5 in a uniform gas, and near 0 between closed shells. It was found from the smooth valence orbitals on a grid of 20×20×250 points, so it is only qualitative near a nucleus, and means nothing inside the cores. These are its values along the same lines.

| Share | H–H | Ti–H | H–Pb | Y–H | Pb–Pb |
| --- | --- | --- | --- | --- | --- |
| 0.25 | 1.00 | 0.82 | 0.81 | 0.69 | 0.34 |
| 0.30 | 1.00 | 0.81 | 0.57 | 0.68 | 0.45 |
| 0.35 | 1.00 | 0.72 | 0.34 | 0.64 | 0.41 |
| 0.40 | 1.00 | 0.54 | 0.22 | 0.56 | 0.35 |
| 0.45 | 1.00 | 0.33 | 0.21 | 0.43 | 0.31 |
| 0.50 | 1.00 | 0.20 | 0.26 | 0.30 | 0.27 |
| 0.55 | 1.00 | 0.18 | 0.35 | 0.23 | 0.28 |
| 0.60 | 1.00 | 0.30 | 0.39 | 0.32 | 0.31 |
| 0.65 | 1.00 | 0.54 | 0.31 | 0.58 | 0.38 |
| 0.70 | 1.00 | 0.79 | 0.20 | 0.86 | 0.43 |
| 0.75 | 1.00 | 0.94 | 0.15 | 0.97 | 0.34 |

| Pair | Mean ELF where the density is least |
| --- | --- |
| H–H | 1.00 |
| Ti–H | 0.18 |
| H–Pb | 0.24 |
| Y–H | 0.14 |
| Pb–Pb | 0.21 |

Its maxima above 0.6 that lie over 0.45 Å from every nucleus mark bonding pairs, lone pairs, or the closed outer shell of an anion or a cation. One this close to a heavy atom can lie inside its core. In a void with almost no density the function is unreliable. Those over 0.5 Å beyond the nearest atom's covalent radius aren't listed. This is the highest beside each site.

| Nearest site | ELF | Fractional position | Distance (Å) | Next nearest | Its distance (Å) |
| --- | --- | --- | --- | --- | --- |
| H3 | 1.00 | 0.800 0.250 0.496 | 0.47 | H18 | 0.60 |
| H17 | 1.00 | 0.800 0.250 0.396 | 0.61 | H30 | 0.65 |
| H30 | 1.00 | 0.800 0.250 0.392 | 0.60 | H17 | 0.70 |
| H18 | 1.00 | 0.800 0.250 0.500 | 0.49 | H3 | 0.52 |
| H6 | 1.00 | 0.800 0.200 0.608 | 0.53 | H5 | 0.54 |
| H5 | 1.00 | 0.800 0.250 0.632 | 0.56 | H6 | 1.11 |
| H22 | 1.00 | 0.800 0.250 0.708 | 0.53 | H28 | 1.17 |
| H1 | 1.00 | 0.500 0.900 0.452 | 0.61 | H4 | 0.61 |
| H4 | 1.00 | 0.500 0.900 0.448 | 0.49 | H1 | 0.65 |
| H28 | 1.00 | 0.700 0.250 0.732 | 0.46 | H22 | 0.52 |
| H2 | 1.00 | 0.450 0.900 0.560 | 0.59 | H23 | 0.67 |
| H23 | 1.00 | 0.450 0.900 0.556 | 0.57 | H2 | 0.63 |
| H29 | 1.00 | 0.500 0.900 0.348 | 0.51 | H24 | 0.53 |

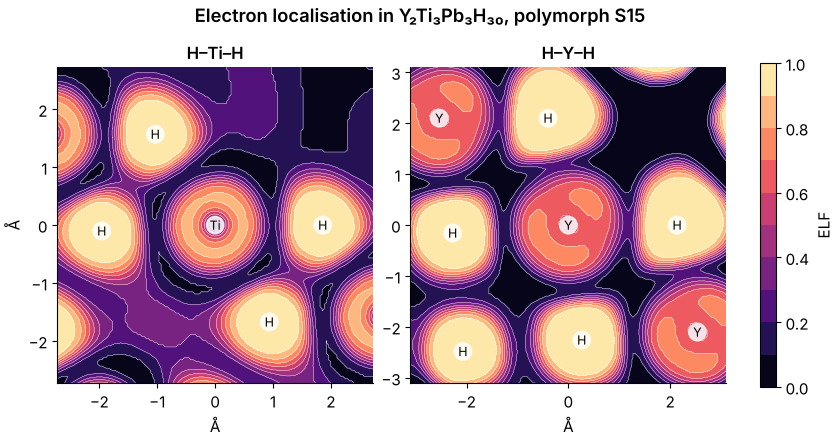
The electron localisation function of the valence electrons in planes through H–Ti–H and H–Y–H. Atoms within 0.35 Å of a plane are labelled, and values inside their cores mean nothing. Any specks or ragged edges where the density is low are numerical noise.

VASP averages an electron's electrostatic energy in the smooth density over a small sphere round each nucleus. Between atoms of one element, a lower energy tends to bind the core electrons more tightly. It isn't a core level, which also feels exchange and correlation, and the true shape of the atom's own shells inside its sphere. So calculated core levels can split by more or less. These are VASP's values in eV, with the atoms in order of atomic number.

```
 average (electrostatic) potential at core
       1 -35.9502       2 -36.1105       3 -36.0148       4 -35.9484       5 -36.1857
       6 -36.1849       7 -35.8315       8 -35.8088       9 -35.6092      10 -35.3350
      11 -35.4067      12 -34.9527      13 -35.7978      14 -35.7532      15 -35.8842
      16 -35.9260      17 -35.8624      18 -36.0159      19 -36.2489      20 -36.2502
      21 -37.7929      22 -36.2550      23 -36.1094      24 -35.8121      25 -34.0909
      26 -35.2942      27 -37.7923      28 -36.2764      29 -35.8034      30 -35.8585
      31-108.1490      32-108.2455      33-107.9479      34 -44.1400      35 -43.8483
      36 -60.0135      37 -60.1829      38 -60.2142
```

| Site | Energy at the core (eV) | Below the element's mean (eV) | Madelung potential of the Bader charges (V) | Of the nominal charges (V) |
| --- | --- | --- | --- | --- |
| Y1 | -44.140 | +0.15 | -15.14 | -161.81 |
| Y2 | -43.848 | -0.15 | -14.96 | +203.79 |
| Ti1 | -108.149 | +0.03 | -13.77 | +769.34 |
| Ti2 | -108.246 | +0.13 | -15.26 | +468.10 |
| Ti3 | -107.948 | -0.17 | -14.56 | +651.04 |
| H1 | -35.950 | +0.01 | -1.82 | -544.15 |
| H2 | -36.111 | +0.17 | -1.90 | -762.98 |
| H3 | -36.015 | +0.08 | -1.87 | -656.11 |
| H4 | -35.948 | +0.01 | -1.74 | -494.26 |
| H5 | -36.186 | +0.25 | -2.10 | -767.99 |
| H6 | -36.185 | +0.25 | -2.75 | -773.57 |
| H7 | -35.831 | -0.11 | +13.10 | +786.71 |
| H8 | -35.809 | -0.13 | +12.30 | +629.54 |
| H9 | -35.609 | -0.33 | +9.69 | +277.51 |
| H10 | -35.335 | -0.60 | +11.24 | +74.31 |
| H11 | -35.407 | -0.53 | +11.29 | +66.66 |
| H12 | -34.953 | -0.99 | +9.36 | -121.69 |
| H13 | -35.798 | -0.14 | +12.11 | +629.33 |
| H14 | -35.753 | -0.19 | +11.74 | +778.13 |
| H15 | -35.884 | -0.05 | +11.44 | +424.44 |
| H16 | -35.926 | -0.01 | +11.46 | +422.86 |
| H17 | -35.862 | -0.08 | -1.57 | -338.38 |
| H18 | -36.016 | +0.08 | -1.99 | -686.85 |
| H19 | -36.249 | +0.31 | -2.56 | -720.44 |
| H20 | -36.250 | +0.31 | -2.75 | -695.84 |
| H21 | -37.793 | +1.85 | -0.75 | -356.93 |
| H22 | -36.255 | +0.32 | -2.72 | -596.09 |
| H23 | -36.109 | +0.17 | -2.37 | -750.80 |
| H24 | -35.812 | -0.13 | -1.21 | +28.18 |
| H25 | -34.091 | -1.85 | +7.51 | -287.61 |
| H26 | -35.294 | -0.64 | +9.19 | +858.02 |
| H27 | -37.792 | +1.85 | -0.74 | -357.21 |
| H28 | -36.276 | +0.34 | – | -545.01 |
| H29 | -35.803 | -0.14 | -1.42 | -72.19 |
| H30 | -35.858 | -0.08 | -1.65 | -265.43 |
| Pb1 | -60.014 | -0.12 | +0.18 | +819.50 |
| Pb2 | -60.183 | +0.05 | -0.29 | +446.82 |
| Pb3 | -60.214 | +0.08 | +0.01 | +703.70 |

The Madelung potentials are Ewald sums over point charges at the other nuclei. A higher one binds electrons more tightly, but it leaves out the atom's own charge and the shapes of its neighbours, so it need not follow small shifts. Their energy, E = ½ Σ qV, is -2.70 eV per atom with the Bader charges and 268.13 with the nominal ones.
